# Work function: K6Rb6Tl6Hg7Au7F32, polymorph F1

The slabs' levels are VASP's, in r²SCAN+rVV10.

The nominal charges in K6Rb6Tl6Hg7Au7F32 are K +1, Rb +1, Tl +1, Hg +1, Au +1 and F -1.

## Set-up

The slabs are cut from F1-27, the ordering of polymorph F1 that stands for the most weight at 300 K, 94%. The slabs are those of the surface energies, with the same indices.

As it is calculated here, without spin or U, the crystal is a metal, so it has a work function and no band edges. That is the energy from the Fermi level to the vacuum just outside a face.

## The (001) face

The slab has 64 atoms in 1 repeat of the crystal, and as cut is 16.6 Å thick. No thicker one was run in DFT.

This is VASP's electrostatic energy of an electron, averaged over planes, on the slab's own zero. Each pair is a height above the slab's middle in Å and the energy in eV.

```
−15.75 4.523; −15.25 4.524; −14.75 4.524; −14.25 4.525; −13.75 4.526; −13.25 4.526; −12.75 4.527; −12.25 4.528; −11.75 4.528; −11.25 4.528; −10.75 4.527; −10.25 4.522; −9.75 4.488; −9.25 4.265; −8.75 3.030; −8.25 2.424; −7.75 0.124; −7.25 −1.480; −6.75 −2.254; −6.25 0.041; −5.75 −0.177; −5.25 −1.989; −4.75 −2.658; −4.25 −3.966; −3.75 −1.597; −3.25 −3.249; −2.75 −4.265; −2.25 −2.883; −1.75 −4.946; −1.25 −6.939; −0.75 −8.789; −0.25 −6.330; 0.25 −6.394; 0.75 −9.395; 1.25 −7.060; 1.75 −2.539; 2.25 −1.933; 2.75 −4.852; 3.25 −4.116; 3.75 −2.570; 4.25 −2.922; 4.75 −3.028; 5.25 −3.773; 5.75 −3.689; 6.25 −3.038; 6.75 −1.153; 7.25 −2.141; 7.75 −0.979; 8.25 1.432; 8.75 2.328; 9.25 2.507; 9.75 2.532; 10.25 2.535; 10.75 2.534; 11.25 2.533; 11.75 2.531; 12.25 2.529; 12.75 2.527; 13.25 2.525; 13.75 2.524; 14.25 2.523; 14.75 2.522; 15.25 2.521; 15.75 2.520
```

The vacuum level, read 1.5 Å from the cell's edge, is 4.524 eV below the slab and 2.522 above it. It changes by 0.001 eV over the next 0.7 Å inward.

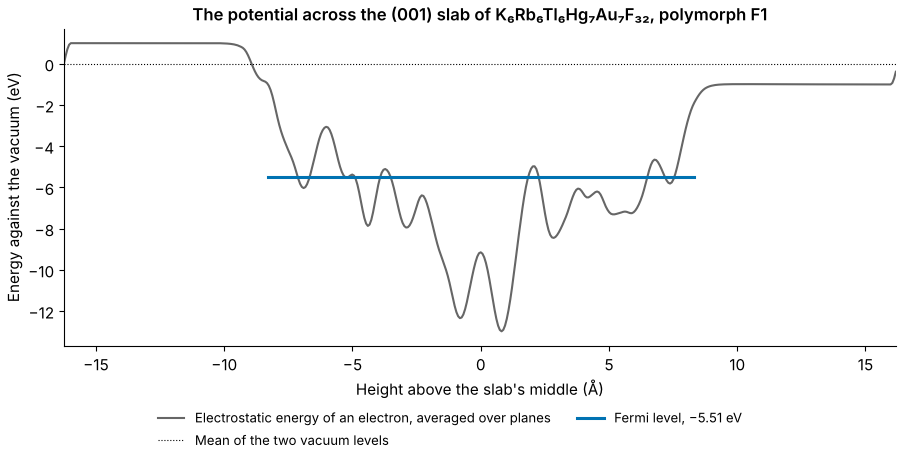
The potential across the (001) slab in r²SCAN+rVV10, with its Fermi level. The step at the cell's edge is the dipole correction.

At each point of the relaxation the driver returned the mean vacuum level and the Fermi level, in eV.

| Point | Vacuum | Fermi level | Difference |
| --- | --- | --- | --- |
| 1 | 3.535 | −2.039 | 5.574 |
| 2 | 3.523 | −1.988 | 5.511 |

```
 E-fermi :  -1.9878     XC(G=0):  -5.0313     alpha+bet : -6.2510
```

The slab's Fermi level is −1.988 eV, so its work function is 6.51 and 4.51 eV below and above.

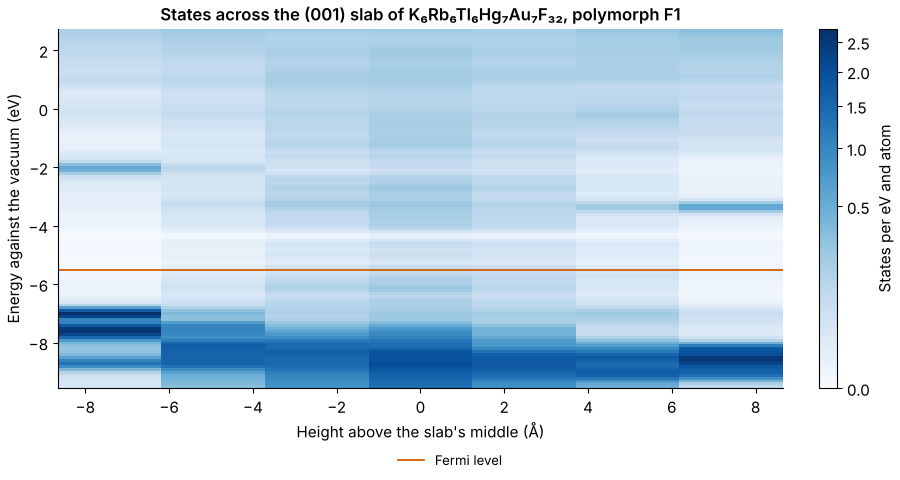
The density of states in slices across the (001) slab in r²SCAN+rVV10, counting only what lies within the atoms' spheres, with each atom shared between its two nearest slices. It comes from a 5×3×1 mesh with each level broadened by a Gaussian of 0.1 eV, so edges are blurred and a wide band can show false dips. The colour scale is stretched at its low end, so that faint states show.

## The (010) face

The slab has 64 atoms in 1 repeat of the crystal, and as cut is 10.5 Å thick. No thicker one was run in DFT.

This is VASP's electrostatic energy of an electron, averaged over planes, on the slab's own zero. Each pair is a height above the slab's middle in Å and the energy in eV.

```
−12.69 3.401; −12.19 3.401; −11.69 3.401; −11.19 3.401; −10.69 3.401; −10.19 3.400; −9.69 3.400; −9.19 3.400; −8.69 3.400; −8.19 3.400; −7.69 3.400; −7.19 3.397; −6.69 3.375; −6.19 3.211; −5.69 2.581; −5.19 0.800; −4.69 −2.914; −4.19 −4.165; −3.69 −5.668; −3.19 −5.710; −2.69 −5.529; −2.19 −4.119; −1.69 −3.411; −1.19 −4.444; −0.69 −6.145; −0.19 −5.986; 0.31 −3.417; 0.81 −4.410; 1.31 −4.803; 1.81 −3.579; 2.31 −2.190; 2.81 −4.445; 3.31 −4.409; 3.81 −2.808; 4.31 −2.589; 4.81 −1.334; 5.31 0.827; 5.81 1.674; 6.31 1.875; 6.81 1.902; 7.31 1.905; 7.81 1.904; 8.31 1.903; 8.81 1.902; 9.31 1.902; 9.81 1.901; 10.31 1.901; 10.81 1.901; 11.31 1.901; 11.81 1.901; 12.31 1.901; 12.81 1.901
```

The vacuum level, read 1.5 Å from the cell's edge, is 3.401 eV below the slab and 1.901 above it. It changes by 0.000 eV over the next 0.7 Å inward.

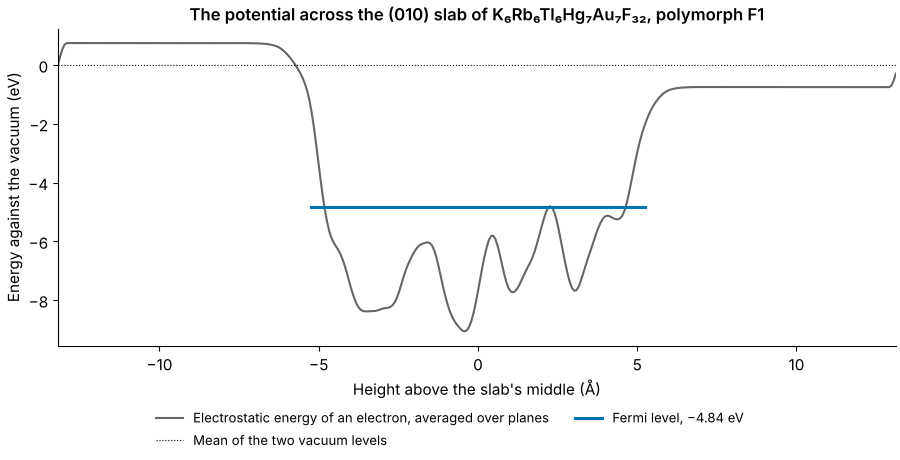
The potential across the (010) slab in r²SCAN+rVV10, with its Fermi level. The step at the cell's edge is the dipole correction.

At each point of the relaxation the driver returned the mean vacuum level and the Fermi level, in eV.

| Point | Vacuum | Fermi level | Difference |
| --- | --- | --- | --- |
| 1 | 2.640 | −2.152 | 4.792 |
| 2 | 2.651 | −2.188 | 4.839 |

```
 E-fermi :  -2.1876     XC(G=0):  -4.2800     alpha+bet : -5.2574
```

The slab's Fermi level is −2.188 eV, so its work function is 5.59 and 4.09 eV below and above.

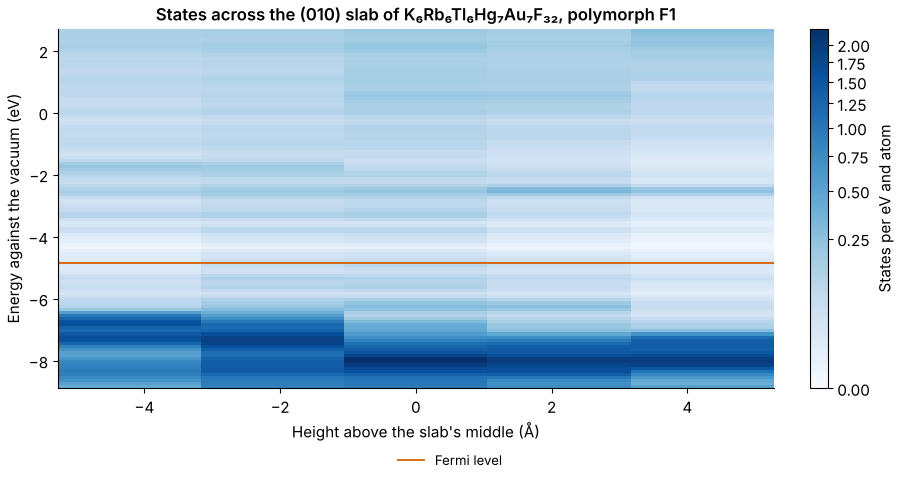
The density of states in slices across the (010) slab in r²SCAN+rVV10, counting only what lies within the atoms' spheres, with each atom shared between its two nearest slices. It comes from a 5×2×1 mesh with each level broadened by a Gaussian of 0.1 eV, so edges are blurred and a wide band can show false dips. The colour scale is stretched at its low end, so that faint states show.

To test the mesh, the starting geometry of (001) is run on 5×3×1 and on 7×4×1. The Fermi level and the planar averages, on each in turn:

```
 E-fermi :  -2.0388     XC(G=0):  -5.0205     alpha+bet : -6.2510

−14.75 4.543; −13.25 4.545; −11.75 4.548; −10.25 4.545; −8.75 2.980; −7.25 −1.487; −5.75 −0.252; −4.25 −3.976; −2.75 −4.309; −1.25 −6.982; 0.25 −6.434; 1.75 −2.570; 3.25 −4.115; 4.75 −3.061; 6.25 −3.054; 7.75 −0.993; 9.25 2.524; 10.75 2.546; 12.25 2.537; 13.75 2.530; 15.25 2.527

 E-fermi :  -2.0974     XC(G=0):  -5.0233     alpha+bet : -6.2509

−14.75 4.547; −13.25 4.547; −11.75 4.547; −10.25 4.540; −8.75 2.973; −7.25 −1.496; −5.75 −0.263; −4.25 −3.989; −2.75 −4.322; −1.25 −6.996; 0.25 −6.449; 1.75 −2.582; 3.25 −4.125; 4.75 −3.069; 6.25 −3.061; 7.75 −0.996; 9.25 2.530; 10.75 2.563; 12.25 2.563; 13.75 2.562; 15.25 2.562
```

The work function is 3.535 − (−2.039) = 5.574 eV on the first, and 3.554 − (−2.097) = 5.651 on the second.

## Result and limits

In r²SCAN+rVV10 the work function is 6.51 and 4.51 eV on the two sides of (001) and 5.59 and 4.09 eV on the two sides of (010). On (001) a finer mesh changes it by 0.08 eV. Where a face was relaxed in DFT, its error bar adds that to its last step's change in quadrature, and leaves out the slab's thickness and the functional. The faces are clean and in vacuum. Water, adsorbates or another termination add dipoles, which would move these levels. Spin–orbit coupling is left out.
